# Powder patterns and thermal motion: Y12ZnSn4, polymorph F2

DFT here is VASP in r²SCAN+rVV10.

Y12ZnSn4 is treated as an alloy, with no charges.

The phonons here are calculated in the learned interatomic potential that was used for the structure search.

A powder pattern is how a laboratory would recognise the phase. The lines' places follow from the cell by Bragg's law, λ = 2d sin θ, and their strengths from the structure factor F = Σ f·exp(−2π² g·U·g)·exp(2πi g·r), summed over the atoms. Here g is the reciprocal vector of length 1/d, r an atom's place, U its tensor of mean square displacements, and f its scattering strength. For X-rays f starts at the atomic number and falls with sin θ/λ, and for neutrons it's a fixed length, which doesn't grow with the atomic number. Both come from standard tables for neutral, natural atoms. The wavelength is set to λ = 1.5406 Å (copper Kα₁) throughout.

Polymorph F2's values are those of ordering F2-3 (Cm, 34 atoms) alone. It stands for 100% of the weight at 300 K, which is its own and that of any other orderings that weren't calculated and are assigned to it. It is periodic, so disorder among the sites isn't included. In DFT F2-1 relaxes to the same structure as F2-3, so their shares are added. In DFT F2-2 relaxes to the same structure as F2-3, so their shares are added.

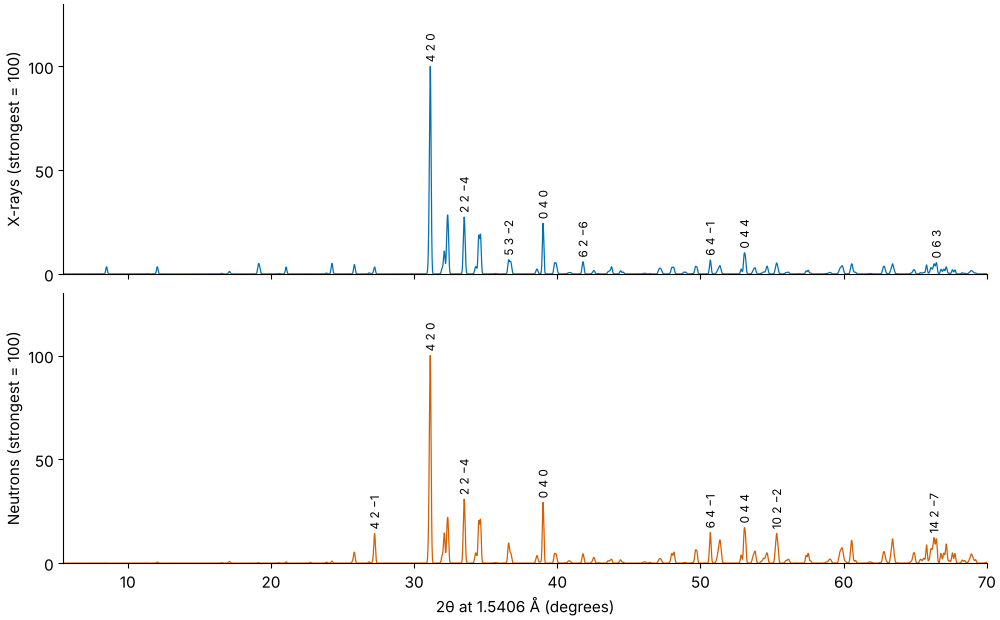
The calculated powder pattern of F2, for X-rays (top) and neutrons (bottom). Lines are given a full width of 0.12°, and some strong peaks are labelled, in the conventional cell of F2, by the reflection that adds the most at their top.

## Polymorph F2

DFT's static cell, in Cm, has a = 20.701, b = 9.229 and c = 14.649 Å, with α = 90.0°, β = 134.8° and γ = 90.0°. No thermal expansion could be calculated for it, so that cell is used, and a warm sample's lines would shift.

### Thermal motion

An atom of mass m has U = Σ E·e·e*/(m·ω²), averaged over the mesh's wave vectors and summed over the branches, where E is a mode's energy with its zero-point part and e the atom's part of its eigenvector. These come from the learned potential's harmonic phonons, on a mesh of 10×8×8. A finite mesh misses a little of the longest waves' motion. At 300 K the distinct sites have the following, in Å², with B = 8π²U for the mean.

| Element and Wyckoff letter | x | y | z | Least U | Middle | Greatest | Mean U | B |
| --- | --- | --- | --- | --- | --- | --- | --- | --- |
| Zn a | 0.8062 | 0.0000 | 0.1556 | 0.0129 | 0.0149 | 0.4122 | 0.1467 | 11.58 |
| Zn a | 0.8554 | 0.5000 | 0.0414 | 0.0123 | 0.0131 | 0.5412 | 0.1889 | 14.91 |
| Y a | 0.1949 | 0.0000 | 0.9900 | 0.0101 | 0.0198 | 0.0203 | 0.0167 | 1.32 |
| Y a | 0.1873 | 0.5000 | 0.8827 | 0.0098 | 0.0131 | 0.0161 | 0.0130 | 1.03 |
| Y b | 0.2409 | 0.2543 | 0.4875 | 0.0068 | 0.0071 | 0.0263 | 0.0134 | 1.06 |
| Y a | 0.9368 | 0.5000 | 0.6865 | 0.0085 | 0.0116 | 0.0132 | 0.0111 | 0.88 |
| Y a | 0.9412 | 0.0000 | 0.6864 | 0.0084 | 0.0112 | 0.0127 | 0.0108 | 0.85 |
| Y a | 0.0452 | 0.0000 | 0.2890 | 0.0086 | 0.0107 | 0.0204 | 0.0133 | 1.05 |
| Y a | 0.0442 | 0.5000 | 0.2913 | 0.0082 | 0.0107 | 0.0514 | 0.0234 | 1.85 |
| Y a | 0.2369 | 0.0000 | 0.6786 | 0.0085 | 0.0125 | 0.0361 | 0.0190 | 1.50 |
| Y a | 0.2418 | 0.5000 | 0.6909 | 0.0090 | 0.0102 | 0.0125 | 0.0106 | 0.83 |
| Y a | 0.7396 | 0.0000 | 0.2863 | 0.0081 | 0.0114 | 0.0233 | 0.0142 | 1.12 |
| Y b | 0.8684 | 0.7119 | 0.2372 | 0.0127 | 0.0134 | 0.0171 | 0.0144 | 1.14 |
| Y a | 0.0021 | 0.5000 | 0.5126 | 0.0081 | 0.0086 | 0.0161 | 0.0110 | 0.87 |
| Y a | 0.9796 | 0.0000 | 0.4678 | 0.0084 | 0.0087 | 0.0102 | 0.0091 | 0.72 |
| Y a | 0.0034 | 0.0000 | 0.9879 | 0.0083 | 0.0088 | 0.0127 | 0.0099 | 0.78 |
| Y a | 0.4804 | 0.0000 | 0.9885 | 0.0087 | 0.0088 | 0.0156 | 0.0110 | 0.87 |
| Y b | 0.3643 | 0.2882 | 0.9881 | 0.0107 | 0.0149 | 0.0168 | 0.0141 | 1.12 |
| Y b | 0.1158 | 0.7962 | 0.7337 | 0.0100 | 0.0141 | 0.0175 | 0.0139 | 1.09 |
| Y b | 0.1158 | 0.2973 | 0.9891 | 0.0115 | 0.0130 | 0.0152 | 0.0132 | 1.05 |
| Y a | 0.7432 | 0.5000 | 0.2908 | 0.0086 | 0.0105 | 0.0119 | 0.0103 | 0.81 |
| Sn b | 0.8890 | 0.2506 | 0.4865 | 0.0065 | 0.0077 | 0.0123 | 0.0089 | 0.70 |
| Sn b | 0.0918 | 0.2484 | 0.1899 | 0.0068 | 0.0080 | 0.0125 | 0.0091 | 0.72 |
| Sn b | 0.3881 | 0.2497 | 0.7862 | 0.0069 | 0.0080 | 0.0132 | 0.0094 | 0.74 |
| Sn b | 0.0898 | 0.7507 | 0.4837 | 0.0064 | 0.0083 | 0.0170 | 0.0105 | 0.83 |

| T (K) | Mean U of Zn | Mean U of Y | Mean U of Sn |
| --- | --- | --- | --- |
| 0 | 0.0061 | 0.0020 | 0.0015 |
| 100 | 0.0564 | 0.0048 | 0.0034 |
| 200 | 0.1120 | 0.0091 | 0.0064 |
| 300 | 0.1678 | 0.0134 | 0.0095 |
| 400 | 0.2236 | 0.0178 | 0.0126 |
| 600 | 0.3352 | 0.0266 | 0.0188 |
| 900 | 0.5028 | 0.0398 | 0.0281 |

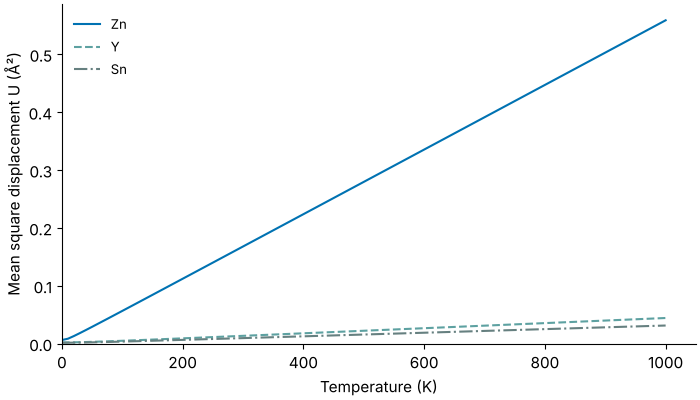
The harmonic mean square displacement along one direction in F2, averaged over directions and over each element's atoms. What remains at 0 K is zero-point motion.

### The strongest X-ray line, worked through

For 4 2 −4, d = 2.8686 Å, so 2θ = 31.15° and sin θ/λ = 0.1743 per Å. Each element's sum is over its atoms in the calculated cell of 34, and holds their phases and thermal factors.

| Element | f (electrons) | Sum, real part | Imaginary part |
| --- | --- | --- | --- |
| Zn | 25.21 | −0.604 | 0.247 |
| Y | 31.77 | 14.004 | 1.232 |
| Sn | 41.83 | 6.405 | 0.510 |

Adding f times each sum gives |F| = 700.7 electrons. The line's strength is |F|² times the number of equivalent reflections, 4, times the Lorentz and polarisation factor (1 + cos²2θ)/(sin²θ·cos θ) = 24.9. Neutrons have the same form without the factor 1 + cos²2θ.

### Lines

From 2θ = 3.1° to 70°, 255 distinct reflections reach 1% of the strongest for X-rays or for neutrons. These are the 150 strongest. Reflections that overlap are listed apart.

| h k l | d (Å) | 2θ (°) | Equivalents | X-ray F (electrons) | X-ray strength (strongest = 100) | Neutron F (fm) | Neutron strength (strongest = 100) |
| --- | --- | --- | --- | --- | --- | --- | --- |
| 0 0 1 | 10.3866 | 8.51 | 2 | 54.1 | 4.3 | 2.5 | 0.2 |
| 2 0 −1 | 10.3506 | 8.54 | 2 | 48.2 | 3.4 | 0.4 | 0.0 |
| 2 0 0 | 7.3388 | 12.05 | 2 | 73.4 | 3.9 | 6.6 | 0.6 |
| 2 0 −2 | 7.3245 | 12.07 | 2 | 71.3 | 3.7 | 6.1 | 0.6 |
| 2 0 1 | 4.6454 | 19.09 | 2 | 95.1 | 2.6 | 4.2 | 0.1 |
| 2 0 −3 | 4.6382 | 19.12 | 2 | 97.0 | 2.7 | 4.5 | 0.1 |
| 4 0 −1 | 4.6357 | 19.13 | 2 | 100.9 | 2.9 | 7.1 | 0.3 |
| 4 0 −3 | 4.6285 | 19.16 | 2 | 97.6 | 2.7 | 3.8 | 0.1 |
| 0 2 0 | 4.6144 | 19.22 | 2 | 131.1 | 4.8 | 1.4 | 0.0 |
| 0 2 1 | 4.2169 | 21.05 | 4 | 88.1 | 3.6 | 8.2 | 0.7 |
| 2 2 −1 | 4.2145 | 21.06 | 4 | 88.3 | 3.6 | 8.5 | 0.7 |
| 4 0 0 | 3.6694 | 24.24 | 2 | 193.3 | 6.5 | 19.8 | 1.5 |
| 4 0 −4 | 3.6623 | 24.28 | 2 | 180.9 | 5.7 | 15.8 | 0.9 |
| 0 2 2 | 3.4494 | 25.81 | 4 | 130.8 | 5.2 | 27.9 | 5.2 |
| 4 2 −2 | 3.4442 | 25.85 | 4 | 129.2 | 5.1 | 27.8 | 5.2 |
| 2 2 1 | 3.2738 | 27.22 | 4 | 63.7 | 1.1 | 33.2 | 6.7 |
| 2 2 −3 | 3.2712 | 27.24 | 4 | 84.1 | 1.9 | 37.1 | 8.4 |
| 4 2 −1 | 3.2704 | 27.25 | 4 | 93.3 | 2.4 | 39.1 | 9.3 |
| 4 2 −3 | 3.2678 | 27.27 | 4 | 66.5 | 1.2 | 33.8 | 6.9 |
| 4 0 1 | 2.8802 | 31.02 | 2 | 364.3 | 13.6 | 88.7 | 18.7 |
| 6 0 −1 | 2.8764 | 31.07 | 2 | 347.8 | 12.4 | 85.3 | 17.2 |
| 4 0 −5 | 2.8750 | 31.08 | 2 | 347.5 | 12.4 | 84.8 | 17.0 |
| 4 2 0 | 2.8720 | 31.12 | 4 | 695.4 | 98.7 | 144.3 | 98.3 |
| 6 0 −5 | 2.8712 | 31.12 | 2 | 369.8 | 14.0 | 90.0 | 19.1 |
| 4 2 −4 | 2.8686 | 31.15 | 4 | 700.7 | 100.0 | 145.7 | 100.0 |
| 1 1 3 | 2.7999 | 31.94 | 4 | 112.9 | 2.5 | 27.4 | 3.4 |
| 1 1 −4 | 2.7985 | 31.95 | 4 | 111.6 | 2.4 | 26.7 | 3.2 |
| 7 1 −4 | 2.7900 | 32.05 | 4 | 112.1 | 2.4 | 27.2 | 3.3 |
| 1 3 1 | 2.7860 | 32.10 | 4 | 151.2 | 4.4 | 37.2 | 6.2 |
| 1 3 −2 | 2.7854 | 32.11 | 4 | 185.4 | 6.6 | 45.0 | 9.0 |
| 3 3 −1 | 2.7846 | 32.12 | 4 | 180.7 | 6.2 | 43.9 | 8.6 |
| 3 3 −2 | 2.7840 | 32.12 | 4 | 152.3 | 4.4 | 37.3 | 6.2 |
| 0 2 3 | 2.7693 | 32.30 | 4 | 448.1 | 37.8 | 83.0 | 30.3 |
| 6 2 −3 | 2.7632 | 32.37 | 4 | 468.3 | 41.1 | 88.0 | 34.0 |
| 2 2 2 | 2.6763 | 33.46 | 4 | 335.8 | 19.7 | 75.7 | 23.7 |
| 2 2 −4 | 2.6742 | 33.48 | 4 | 325.2 | 18.4 | 72.3 | 21.6 |
| 6 2 −2 | 2.6714 | 33.52 | 4 | 320.2 | 17.8 | 71.3 | 20.9 |
| 6 2 −4 | 2.6693 | 33.55 | 4 | 310.3 | 16.7 | 69.6 | 19.9 |
| 3 1 2 | 2.6162 | 34.25 | 4 | 123.6 | 2.5 | 30.6 | 3.7 |
| 3 1 −5 | 2.6128 | 34.29 | 4 | 140.9 | 3.3 | 34.8 | 4.8 |
| 7 1 −2 | 2.6104 | 34.33 | 4 | 113.1 | 2.1 | 27.9 | 3.1 |
| 7 1 −5 | 2.6070 | 34.37 | 4 | 124.8 | 2.6 | 31.0 | 3.8 |
| 0 0 4 | 2.5966 | 34.51 | 2 | 677.9 | 37.5 | 149.1 | 43.3 |
| 8 0 −4 | 2.5876 | 34.64 | 2 | 691.1 | 38.7 | 152.3 | 44.9 |
| 1 3 2 | 2.4552 | 36.57 | 4 | 159.5 | 3.7 | 40.3 | 5.7 |
| 1 3 −3 | 2.4545 | 36.58 | 4 | 167.3 | 4.0 | 41.8 | 6.1 |
| 5 3 −2 | 2.4523 | 36.61 | 4 | 163.1 | 3.8 | 40.7 | 5.8 |
| 5 3 −3 | 2.4517 | 36.62 | 4 | 159.1 | 3.6 | 40.2 | 5.6 |
| 6 0 0 | 2.4463 | 36.71 | 2 | 337.3 | 8.1 | 62.4 | 6.8 |
| 6 0 −6 | 2.4415 | 36.78 | 2 | 321.5 | 7.3 | 58.0 | 5.8 |
| 5 1 1 | 2.3356 | 38.51 | 4 | 110.9 | 1.6 | 28.5 | 2.6 |
| 5 1 −6 | 2.3316 | 38.58 | 4 | 131.1 | 2.2 | 33.6 | 3.6 |
| 0 4 0 | 2.3072 | 39.01 | 2 | 915.2 | 52.2 | 205.5 | 65.8 |
| 0 2 4 | 2.2629 | 39.80 | 4 | 293.7 | 10.3 | 55.9 | 9.4 |
| 8 2 −4 | 2.2570 | 39.91 | 4 | 286.6 | 9.7 | 54.5 | 8.9 |
| 6 2 0 | 2.1613 | 41.76 | 4 | 266.3 | 7.6 | 47.0 | 6.1 |
| 6 2 −6 | 2.1580 | 41.83 | 4 | 274.5 | 8.0 | 48.5 | 6.5 |
| 4 0 3 | 1.9291 | 47.07 | 2 | 250.6 | 2.6 | 42.6 | 2.0 |
| 4 0 −7 | 1.9265 | 47.14 | 2 | 266.3 | 2.9 | 45.5 | 2.3 |
| 10 0 −3 | 1.9243 | 47.19 | 2 | 276.0 | 3.1 | 48.6 | 2.6 |
| 10 0 −7 | 1.9217 | 47.26 | 2 | 263.7 | 2.8 | 46.0 | 2.4 |
| 0 2 5 | 1.8942 | 47.99 | 4 | 216.7 | 3.7 | 59.6 | 7.7 |
| 10 2 −5 | 1.8888 | 48.14 | 4 | 223.7 | 3.9 | 61.7 | 8.2 |
| 8 0 0 | 1.8347 | 49.65 | 2 | 417.7 | 6.3 | 106.6 | 11.6 |
| 8 0 −8 | 1.8311 | 49.75 | 2 | 415.1 | 6.2 | 106.3 | 11.5 |
| 4 4 1 | 1.8007 | 50.65 | 4 | 247.5 | 4.2 | 70.0 | 9.7 |
| 6 4 −1 | 1.7998 | 50.68 | 4 | 234.1 | 3.8 | 66.8 | 8.8 |
| 4 4 −5 | 1.7994 | 50.69 | 4 | 233.2 | 3.8 | 66.1 | 8.6 |
| 6 4 −5 | 1.7985 | 50.72 | 4 | 250.4 | 4.3 | 70.8 | 9.9 |
| 6 0 2 | 1.7812 | 51.25 | 2 | 265.4 | 2.4 | 72.2 | 5.1 |
| 4 2 3 | 1.7798 | 51.29 | 4 | 62.2 | 0.3 | 43.2 | 3.6 |
| 10 0 −2 | 1.7783 | 51.34 | 2 | 258.0 | 2.2 | 69.7 | 4.7 |
| 6 0 −8 | 1.7781 | 51.34 | 2 | 256.8 | 2.2 | 69.4 | 4.7 |
| 4 2 −7 | 1.7778 | 51.35 | 4 | 61.0 | 0.2 | 43.7 | 3.7 |
| 10 2 −3 | 1.7760 | 51.41 | 4 | 41.6 | 0.1 | 39.0 | 2.9 |
| 10 0 −8 | 1.7752 | 51.43 | 2 | 247.0 | 2.0 | 67.5 | 4.4 |
| 10 2 −7 | 1.7740 | 51.47 | 4 | 57.5 | 0.2 | 42.3 | 3.4 |
| 0 0 6 | 1.7311 | 52.84 | 2 | 395.3 | 4.9 | 95.6 | 8.4 |
| 12 0 −6 | 1.7251 | 53.04 | 2 | 388.8 | 4.7 | 93.9 | 8.1 |
| 0 4 4 | 1.7247 | 53.05 | 4 | 460.9 | 13.2 | 113.0 | 23.4 |
| 8 4 −4 | 1.7221 | 53.14 | 4 | 473.3 | 13.9 | 116.4 | 24.8 |
| 8 2 0 | 1.7049 | 53.72 | 4 | 253.0 | 3.9 | 62.8 | 7.1 |
| 12 0 −5 | 1.7023 | 53.81 | 2 | 194.0 | 1.1 | 56.2 | 2.8 |
| 8 2 −8 | 1.7020 | 53.82 | 4 | 244.7 | 3.6 | 60.6 | 6.6 |
| 6 4 0 | 1.6784 | 54.64 | 4 | 284.4 | 4.7 | 60.6 | 6.4 |
| 6 4 −6 | 1.6769 | 54.69 | 4 | 265.8 | 4.1 | 54.5 | 5.2 |
| 6 2 2 | 1.6617 | 55.24 | 4 | 278.9 | 4.4 | 84.8 | 12.4 |
| 10 2 −2 | 1.6593 | 55.32 | 4 | 298.2 | 5.0 | 91.3 | 14.3 |
| 6 2 −8 | 1.6592 | 55.33 | 4 | 272.5 | 4.2 | 83.8 | 12.0 |
| 10 2 −8 | 1.6568 | 55.41 | 4 | 292.7 | 4.8 | 88.5 | 13.4 |
| 1 3 5 | 1.6048 | 57.37 | 4 | 161.4 | 1.4 | 48.3 | 3.8 |
| 1 3 −6 | 1.6044 | 57.39 | 4 | 179.7 | 1.7 | 53.6 | 4.7 |
| 11 3 −5 | 1.6008 | 57.53 | 4 | 171.5 | 1.5 | 51.4 | 4.3 |
| 11 3 −6 | 1.6004 | 57.54 | 4 | 156.7 | 1.3 | 46.9 | 3.6 |
| 4 2 4 | 1.5475 | 59.70 | 4 | 207.8 | 2.1 | 54.6 | 4.5 |
| 6 0 −9 | 1.5461 | 59.77 | 2 | 247.5 | 1.5 | 60.8 | 2.8 |
| 4 2 −8 | 1.5459 | 59.77 | 4 | 211.9 | 2.1 | 56.1 | 4.8 |
| 0 4 5 | 1.5438 | 59.86 | 4 | 158.3 | 1.2 | 48.6 | 3.6 |
| 12 2 −4 | 1.5437 | 59.87 | 4 | 199.8 | 1.9 | 51.8 | 4.1 |
| 12 0 −9 | 1.5428 | 59.90 | 2 | 250.7 | 1.5 | 61.4 | 2.9 |
| 12 2 −8 | 1.5421 | 59.94 | 4 | 194.3 | 1.8 | 50.9 | 3.9 |
| 10 4 −5 | 1.5408 | 59.99 | 4 | 149.2 | 1.0 | 45.9 | 3.2 |
| 8 2 1 | 1.5298 | 60.47 | 4 | 189.7 | 1.7 | 47.7 | 3.4 |
| 3 5 2 | 1.5287 | 60.51 | 4 | 181.5 | 1.5 | 54.9 | 4.5 |
| 10 2 −1 | 1.5287 | 60.51 | 4 | 181.9 | 1.5 | 46.8 | 3.3 |
| 3 5 −5 | 1.5281 | 60.54 | 4 | 195.1 | 1.8 | 59.2 | 5.2 |
| 7 5 −2 | 1.5276 | 60.56 | 4 | 179.4 | 1.5 | 54.2 | 4.4 |
| 8 2 −9 | 1.5272 | 60.58 | 4 | 185.3 | 1.6 | 47.5 | 3.4 |
| 7 5 −5 | 1.5269 | 60.59 | 4 | 173.6 | 1.4 | 52.8 | 4.2 |
| 10 2 −9 | 1.5261 | 60.63 | 4 | 213.9 | 2.1 | 54.9 | 4.5 |
| 4 4 3 | 1.4799 | 62.73 | 4 | 266.6 | 3.0 | 56.5 | 4.5 |
| 4 4 −7 | 1.4788 | 62.79 | 4 | 282.9 | 3.4 | 60.7 | 5.2 |
| 10 4 −3 | 1.4778 | 62.83 | 4 | 282.7 | 3.4 | 60.4 | 5.2 |
| 10 4 −7 | 1.4766 | 62.89 | 4 | 275.8 | 3.2 | 59.4 | 5.0 |
| 6 2 3 | 1.4680 | 63.30 | 4 | 283.1 | 3.4 | 73.2 | 7.5 |
| 5 5 1 | 1.4663 | 63.38 | 4 | 178.5 | 1.3 | 55.6 | 4.3 |
| 6 2 −9 | 1.4660 | 63.40 | 4 | 265.7 | 2.9 | 68.0 | 6.4 |
| 7 5 −1 | 1.4657 | 63.41 | 4 | 156.2 | 1.0 | 48.2 | 3.2 |
| 5 5 −6 | 1.4653 | 63.43 | 4 | 183.8 | 1.4 | 56.5 | 4.4 |
| 12 2 −3 | 1.4653 | 63.43 | 4 | 251.8 | 2.6 | 63.8 | 5.7 |
| 7 5 −6 | 1.4647 | 63.46 | 4 | 168.2 | 1.2 | 52.3 | 3.8 |
| 12 2 −9 | 1.4632 | 63.53 | 4 | 265.1 | 2.9 | 67.7 | 6.4 |
| 8 4 0 | 1.4360 | 64.88 | 4 | 269.1 | 2.9 | 74.0 | 7.4 |
| 8 4 −8 | 1.4343 | 64.97 | 4 | 265.9 | 2.8 | 73.4 | 7.2 |
| 4 0 −9 | 1.4256 | 65.41 | 2 | 216.7 | 0.9 | 67.8 | 3.1 |
| 14 0 −5 | 1.4229 | 65.55 | 2 | 229.1 | 1.0 | 71.5 | 3.4 |
| 14 0 −9 | 1.4214 | 65.63 | 2 | 232.7 | 1.0 | 71.5 | 3.4 |
| 4 6 0 | 1.4185 | 65.78 | 4 | 349.8 | 4.7 | 86.7 | 9.9 |
| 4 6 −4 | 1.4181 | 65.80 | 4 | 353.3 | 4.8 | 87.9 | 10.2 |
| 0 2 7 | 1.4126 | 66.09 | 4 | 354.6 | 4.8 | 86.1 | 9.7 |
| 6 4 2 | 1.4099 | 66.23 | 4 | 228.8 | 2.0 | 69.3 | 6.3 |
| 10 4 −2 | 1.4085 | 66.31 | 4 | 227.4 | 2.0 | 68.3 | 6.1 |
| 6 4 −8 | 1.4084 | 66.31 | 4 | 223.8 | 1.9 | 67.4 | 5.9 |
| 14 2 −7 | 1.4081 | 66.33 | 4 | 356.9 | 4.8 | 86.5 | 9.8 |
| 10 4 −8 | 1.4069 | 66.39 | 4 | 218.1 | 1.8 | 66.4 | 5.8 |
| 0 6 3 | 1.4056 | 66.46 | 4 | 399.1 | 6.0 | 100.9 | 13.3 |
| 6 6 −3 | 1.4048 | 66.50 | 4 | 407.2 | 6.2 | 103.5 | 13.9 |
| 2 2 6 | 1.3999 | 66.77 | 4 | 196.0 | 1.4 | 54.6 | 3.9 |
| 2 2 −8 | 1.3992 | 66.80 | 4 | 218.9 | 1.8 | 60.9 | 4.8 |
| 10 2 0 | 1.3987 | 66.83 | 4 | 244.9 | 2.2 | 49.5 | 3.2 |
| 10 2 −10 | 1.3962 | 66.97 | 4 | 246.5 | 2.3 | 50.1 | 3.2 |
| 14 2 −6 | 1.3957 | 67.00 | 4 | 226.5 | 1.9 | 62.5 | 5.0 |
| 14 2 −8 | 1.3950 | 67.03 | 4 | 191.9 | 1.4 | 54.0 | 3.8 |
| 2 6 2 | 1.3930 | 67.14 | 4 | 235.3 | 2.0 | 67.9 | 5.9 |
| 2 6 −4 | 1.3927 | 67.16 | 4 | 229.4 | 1.9 | 65.3 | 5.5 |
| 6 6 −2 | 1.3923 | 67.18 | 4 | 229.0 | 1.9 | 65.3 | 5.5 |
| 6 6 −4 | 1.3920 | 67.20 | 4 | 221.3 | 1.8 | 63.7 | 5.2 |
| 0 4 6 | 1.3847 | 67.60 | 4 | 338.4 | 4.2 | 90.6 | 10.5 |
| 12 4 −6 | 1.3816 | 67.77 | 4 | 336.3 | 4.1 | 90.0 | 10.3 |
| 6 0 4 | 1.3641 | 68.76 | 2 | 275.8 | 1.3 | 64.9 | 2.6 |

## Limits

As a test, six supercells were drawn from the harmonic phonons' own distribution of displacements, with zero-point motion. This is the rms force that the harmonic constants miss in them, as a share of the whole, at the first of 100, 300 and 600 K where it passes 40%. The test's supercell is smaller than the phonons', and has harmonic constants of its own. A large share need not shift an element's mean frequency much.

| T (K) | All atoms of F2 | Zn | Y | Sn |
| --- | --- | --- | --- | --- |
| 100 | 26% | 59% | 24% | 14% |
| 300 | 64% | 94% | 59% | 21% |

Texture, absorption, anomalous scattering and diffuse scattering are left out. No thermal expansion could be calculated for F2, so its cell is the static one, and a warm sample's lines would shift. Each ordering is periodic, so lines that come only from its order would be weaker, broader or absent in a disordered sample. With the force constants interpolated between the supercell's own wave vectors, F2 has imaginary modes down to 0.45i THz, which are left out of any sum that meets them. At q = (−1, 0, 1) in the conventional cell's reciprocal axes, interpolation gives 0.45i THz, and a supercell that holds that wave vector gives 0.46i THz. So the structure may distort when cold, and values that hang on the lowest modes are unsure. In F2 64% of the rms force at 300 K isn't harmonic, so its values at that temperature and above are rough. For Zn in F2 59% of the rms force isn't harmonic at 100 K, so that element's motion is rough from there.
